# The orderings of Mn3VSb3O13 on framework F3

The nominal charges in Mn3VSb3O13 are Mn +2, V +5, Sb +5 and O -2. This lists ways in which its elements can be arranged on one framework, each relaxed, atoms and cell together. These energies come from a learned interatomic potential, not from DFT, and are for static structures at zero pressure.

Framework F3 was taken from state S5. In its cell of 60 atoms, V, Mn and Sb share sites, which gives 64664600 arrangements. With the shared sites taken as alike it has space group P1, and 3 symmetry operations map the cell on itself. 815 distinct ones were relaxed. A lattice cluster expansion proposed most of them, by importance sampling, but every energy is the potential's own.

The mean cell, in Å and degrees: a 7.475, b 9.774, c 10.788, α 69.6, β 72.6, γ 84.3
Its other atoms, in fractional coordinates:
O 0.651 0.010 0.861
O 0.339 0.147 0.024
O 0.985 0.858 0.743
O 0.369 0.689 0.636
O 0.641 0.296 0.888
O 0.356 0.379 0.751
O 0.594 0.600 0.787
O 0.262 0.718 0.901
O 0.999 0.217 0.953
O 0.638 0.892 0.680
O 0.302 0.078 0.828
O 0.047 0.566 0.861
O 0.318 0.427 0.021
O 0.312 0.007 0.526
O 0.014 0.145 0.684
O 0.655 0.858 0.412
O 0.040 0.688 0.305
O 0.312 0.296 0.552
O 0.018 0.378 0.422
O 0.263 0.595 0.453
O 0.933 0.722 0.563
O 0.670 0.214 0.618
O 0.303 0.884 0.349
O 0.962 0.084 0.488
O 0.714 0.566 0.527
O 0.979 0.431 0.684
O 0.978 0.009 0.194
O 0.675 0.146 0.353
O 0.324 0.859 0.081
O 0.710 0.689 0.976
O 0.972 0.297 0.221
O 0.682 0.375 0.090
O 0.933 0.595 0.122
O 0.593 0.719 0.238
O 0.327 0.220 0.289
O 0.975 0.889 0.011
O 0.623 0.086 0.156
O 0.383 0.569 0.192
O 0.650 0.429 0.354
The shared sites:
1 0.152 0.023 0.021
2 0.809 0.474 0.854
3 0.321 0.549 0.831
4 0.989 0.737 0.931
5 0.472 0.260 0.079
6 0.509 0.195 0.822
7 0.167 0.814 0.566
8 0.818 0.023 0.685
9 0.476 0.476 0.521
10 0.987 0.549 0.498
11 0.655 0.739 0.598
12 0.137 0.261 0.750
13 0.179 0.194 0.489
14 0.831 0.815 0.235
15 0.488 0.021 0.352
16 0.144 0.472 0.189
17 0.657 0.548 0.166
18 0.325 0.736 0.264
19 0.800 0.262 0.413
20 0.843 0.194 0.154
21 0.493 0.817 0.906

Each line gives the elements on the shared sites in that order, the space group before relaxing if it isn't P1, the number of arrangements that symmetry makes the same as this one, the relaxed volume in Å³/atom, and the energy in meV per atom above the lowest state of Mn3VSb3O13 that the search found. These are the 100 lowest of the 815, in no order.

Sb Mn Sb Sb V Mn Mn Sb Mn Sb Sb V Mn Mn Sb Mn Sb Sb V Mn Mn, ×1, 11.61, +15.7
V Mn Sb Sb Mn V Mn Sb Mn Sb Sb Mn Sb Mn Mn Mn Sb Sb V Sb Mn, ×3, 11.61, +23.0
Sb Mn Sb Sb Sb V Mn Sb Mn Sb Mn Mn V Mn Sb Mn Sb Sb Mn V Mn, ×3, 11.63, +21.9
Sb Mn Sb Sb V V Mn Mn Mn Sb Sb Mn Sb Mn Sb Mn Sb Sb V Mn Mn, ×3, 11.57, +24.7
Sb Mn Sb Sb Sb Mn Mn Sb Mn Sb Sb Mn V Mn Mn Mn Sb Sb V V Mn, ×3, 11.61, +9.4
Mn Mn Sb Sb V V Mn Sb Mn Sb Sb Mn V Mn Sb Mn Sb Sb Mn Sb Mn, ×3, 11.62, +8.7
Sb Mn Sb Sb Mn Sb Mn Sb Mn Sb V Mn V Mn Sb Mn Sb Sb Mn V Mn, ×3, 11.60, +14.7
Mn Mn Sb Sb V V Mn Sb Mn Sb Sb Mn Sb Mn Sb Mn Sb Sb Mn V Mn, ×3, 11.63, +15.7
Sb Mn Sb Sb Mn Sb Mn Sb Mn Sb Sb V Mn Mn V Mn Sb Sb Mn V Mn, ×3, 11.65, +23.8
Sb Mn Sb Sb Mn V Mn V Mn Sb Sb Mn V Mn Mn Mn Sb Sb Sb Sb Mn, ×3, 11.61, +20.2
Sb Mn Sb Sb V V Mn Mn Mn Sb Sb Mn V Mn Sb Mn Sb Sb Sb Mn Mn, ×3, 11.62, +22.7
Sb Mn Sb Sb Mn Sb Mn V Mn Sb Sb Mn Sb Mn Sb Mn Sb V Mn V Mn, ×3, 11.59, +23.7
Sb Mn Sb V Sb Mn Mn Sb Mn Sb Sb Mn V Mn Sb Mn Sb Sb Mn V Mn, ×3, 11.59, +19.8
V Mn Sb V Mn V Mn Sb Mn Sb Sb Mn Sb Mn Sb Mn Sb Sb Mn Sb Mn, ×3, 11.64, +22.3
V Mn Sb Sb V Mn Mn Sb Mn Sb Sb Mn V Mn Sb Mn Sb Sb Mn Sb Mn, ×3, 11.63, +12.5
Sb Mn Mn Sb Sb V Mn Sb Mn Sb Sb Mn V Mn Sb Mn Sb Sb Mn V Mn, ×3, 11.63, +16.4
Sb Mn Sb Sb Mn V Mn Sb Mn Sb Sb V Sb Mn Mn Mn Sb Sb Mn V Mn, ×3, 11.54, +20.8
Sb Mn Sb V Mn V Mn Mn Mn Sb Sb Sb V Mn Sb Mn Sb Sb Sb Mn Mn, ×3, 11.65, +20.7
Mn Mn Sb Sb Sb V Mn Sb Mn Sb Sb Mn V Mn V Mn Sb Sb Mn Sb Mn, ×3, 11.62, +23.0
Sb Mn Sb Sb V Mn Mn Sb Mn Sb Sb Mn V Mn V Mn Sb Sb Mn Sb Mn, ×3, 11.61, +19.6
Mn Mn Sb Sb V Sb Mn Sb Mn Sb Sb V Mn Mn Sb Mn Sb Sb Mn V Mn, ×3, 11.61, +21.0
Sb Mn Sb Sb Mn V Mn Sb Mn Mn Sb V V Mn Sb Mn Sb Sb Sb Mn Mn, ×3, 11.61, +16.0
Sb Mn Sb V Mn Sb Mn Sb Mn Sb Sb Mn V Mn Sb Mn Sb Sb Mn V Mn, ×3, 11.60, +15.9
Sb Mn Sb Sb Sb Mn Mn Sb Mn Sb Sb Mn V Mn Mn Mn V Sb V Sb Mn, ×3, 11.60, +22.2
Sb Mn Sb Sb Sb Mn Mn Sb Mn Sb Sb Mn V Mn Sb Mn V Sb Mn V Mn, ×3, 11.59, +15.6
Sb Mn Sb Sb V V Mn Sb Mn Sb Sb Mn Sb Mn Mn Mn Sb Sb Mn V Mn, ×3, 11.62, +18.0
Sb Mn Sb Sb V Mn Mn Sb Mn Sb Sb Mn Sb Mn V Mn Sb Sb Mn V Mn, ×3, 11.63, +16.7
Sb Mn Sb Sb Mn V Mn Sb Mn Sb V Sb V Mn Sb Mn Sb Sb Mn Mn Mn, ×3, 11.63, +22.8
V Mn Sb Sb Mn Sb Mn V Mn Sb Sb Mn Sb Mn Sb Mn Sb Sb Mn V Mn, ×3, 11.59, +22.2
Sb Mn Sb Sb Mn V Mn Sb Mn Sb Sb Sb V Mn Sb Mn Mn Sb Mn V Mn, ×3, 11.65, +21.4
Sb Mn Sb Sb Mn Mn Mn Sb Mn Sb Sb Mn V Mn Sb Mn Sb Sb V V Mn, ×3, 11.62, +12.0
Mn Mn Sb Sb V Mn Mn Sb Mn Sb Sb Sb Mn Mn Sb Mn Sb Sb V V Mn, ×3, 11.62, +16.8
Mn Mn Sb Sb Mn V Mn Sb Mn Sb Sb Sb V Mn Mn Mn Sb Sb Sb V Mn, ×3, 11.73, +24.0
Sb Mn Sb Sb Mn V Mn Sb Mn Sb Sb Mn V Mn V Mn Sb Sb Mn Sb Mn, ×3, 11.60, +12.5
Mn Mn Sb Sb V V Mn Sb Mn Sb Sb Sb Mn Mn V Mn Sb Sb Mn Sb Mn, ×3, 11.60, +22.6
Sb Mn Sb Sb Mn V Mn Mn Mn Sb Sb Sb V Mn Mn Mn Sb Sb Sb V Mn, ×3, 11.79, +20.0
Sb Mn Sb Sb Mn Sb Mn V Mn V Sb Mn Sb Mn Sb Mn Sb Sb Mn V Mn, ×3, 11.59, +19.6
Sb Mn Sb Sb Mn V Mn Sb Mn Sb Sb Mn Sb Mn V Mn Sb Sb Mn V Mn, ×3, 11.60, +11.7
V Mn Sb Sb Mn Sb Mn V Mn Sb Sb Mn V Mn Sb Mn Sb Sb Mn Sb Mn, ×3, 11.59, +20.8
Sb Mn Sb Sb Mn V Mn Sb Mn Sb Sb Mn V Mn Sb Mn V Sb Mn Sb Mn, ×3, 11.60, +10.5
Sb Mn Sb Sb Mn Mn Mn V Mn Sb Sb Mn V Mn Sb Mn Sb Sb Sb V Mn, ×3, 11.63, +20.2
Sb Mn Sb Sb Mn Mn Mn Sb Mn Sb Sb V V Mn Sb Mn Sb Sb Mn V Mn, ×3, 11.59, +18.8
Sb V Mn Sb Mn Sb Mn Sb Mn Sb Sb Mn V Mn Sb Mn Sb Sb Mn V Mn, ×3, 11.56, +24.3
Sb Mn Sb Sb Sb V Mn Sb Mn Sb Sb Mn V Mn Sb Mn Sb Mn Mn V Mn, ×3, 11.63, +24.7
Sb Mn Sb Sb Mn Mn Mn Sb Mn V Sb Mn V Mn Sb Mn Sb Sb Sb V Mn, ×3, 11.61, +18.7
Sb Mn V Sb Mn V Mn Sb Mn Sb Sb Mn V Mn Sb Mn Sb Sb Mn Sb Mn, ×3, 11.59, +15.4
Sb Mn Sb Sb Mn Mn Mn Sb Mn Sb Sb V V Mn Sb Mn Sb Sb V Mn Mn, ×3, 11.63, +18.4
Sb Mn V Sb Mn V Mn Sb Mn Sb Sb Mn Sb Mn Sb Mn Sb Sb Mn V Mn, ×3, 11.59, +16.4
Mn Mn Sb Sb V Mn Mn Sb Mn Sb Sb Mn V Mn Sb Mn Sb Sb Sb V Mn, ×3, 11.65, +12.3
Sb Mn Sb Sb Mn V Mn V Mn Mn Sb Sb Sb Mn Sb Mn Sb Sb Mn V Mn, ×3, 11.63, +19.4
Sb Mn Sb Sb Mn Sb Mn V Mn Sb Sb Mn V Mn Mn Mn Sb Sb Sb V Mn, ×3, 11.69, +21.0
Sb Mn Sb Sb Sb Mn Mn Sb Mn Sb Sb Mn V Mn Sb Mn Sb V Mn V Mn, ×3, 11.59, +19.8
Sb Mn Sb Sb Mn Mn Mn Sb Mn Sb Sb V Mn Mn Sb Mn Sb Sb V V Mn, ×3, 11.66, +19.6
Sb Mn Sb Sb Mn V Mn Sb Mn Sb Sb Sb Mn Mn V Mn Sb Sb Mn V Mn, ×3, 11.61, +20.5
Sb Mn Sb Sb Sb Mn Mn Sb Mn Sb Sb Mn V Mn V Mn Sb Sb Mn V Mn, ×3, 11.60, +12.5
Sb Mn Sb Sb Mn V Mn Sb Mn Sb V Mn V Mn Sb Mn Sb Sb Mn Sb Mn, ×3, 11.60, +16.2
Sb Mn Sb Sb Mn V Mn Sb Mn Sb V Mn Sb Mn Sb Mn Sb Sb V Mn Mn, ×3, 11.62, +24.1
Sb Mn Sb Sb Mn Sb Mn Mn Mn Mn Sb V V Mn Sb Mn Sb Sb Sb V Mn, ×3, 11.63, +24.7
Sb Mn Sb Sb V Mn Mn Sb Mn Sb Sb Mn V Mn Sb Mn V Sb Mn Sb Mn, ×3, 11.60, +16.3
Sb Mn Sb Sb Mn Mn Mn V Mn Sb Sb Mn Sb Mn Sb Mn Sb Sb V V Mn, ×3, 11.65, +21.4
Sb Mn Sb Sb Sb Mn Mn Sb Mn Sb Sb Mn V Mn Mn Mn Sb V Sb V Mn, ×3, 11.62, +22.1
Sb Mn V Sb Mn Sb Mn Mn Mn Sb Sb V V Mn Sb Mn Sb Sb Sb Mn Mn, ×3, 11.61, +22.0
Sb Mn Sb Sb Sb Mn Mn Sb Mn Mn Sb V Sb Mn Mn Mn Sb Sb V V Mn, ×3, 11.63, +22.6
Sb Mn Sb Sb Mn V Mn Mn Mn Sb Sb Mn V Mn Sb Mn Sb Sb Sb V Mn, ×3, 11.62, +14.2
V Mn Sb Sb Sb Mn Mn Sb Mn Sb Sb Sb Mn Mn V Mn Sb Sb Mn V Mn, ×3, 11.62, +24.1
Sb Mn Sb Sb Mn Sb Mn Sb Mn Sb Sb Mn V Mn V Mn Sb Sb V Mn Mn, ×3, 11.63, +18.2
Sb Mn Sb Sb Mn Mn Mn Sb Mn Sb Sb Mn V Mn V Mn Sb Sb V Sb Mn, ×3, 11.63, +23.0
Sb Mn Sb Sb Mn V Mn Sb Mn Sb Sb Mn V Mn Sb Mn Sb Sb Mn V Mn, ×1, 11.58, +0.2
Sb Mn Sb Sb V Mn Mn V Mn Sb Sb V Mn Mn Sb Mn Sb Sb Mn Sb Mn, ×3, 11.66, +21.3
Sb Mn Sb Sb Mn V Mn Sb Mn Sb Sb Mn V Mn Mn Mn Sb Sb V Sb Mn, ×3, 11.55, +16.9
V Mn Sb Sb Sb Mn Mn Sb Mn Sb Sb Mn Sb Mn Mn Mn Sb Sb V V Mn, ×3, 11.62, +22.9
Sb Mn Sb Sb V Mn Mn Sb Mn Sb Sb Mn V Mn Mn Mn Sb Sb Sb V Mn, ×3, 11.63, +22.4
V Mn Sb Sb Mn Sb Mn Mn Mn Sb Sb Mn V Mn Sb Mn Sb Sb Sb V Mn, ×3, 11.63, +22.7
Sb Mn Sb V V Mn Mn Sb Mn Sb Sb Mn V Mn Sb Mn Sb Sb Mn Sb Mn, ×3, 11.61, +22.3
Sb Mn Sb Sb Sb Mn Mn Sb Mn V Sb Mn V Mn Sb Mn Sb Sb Mn V Mn, ×3, 11.58, +19.5
Sb Mn Sb Sb Mn Sb Mn V Mn Sb V Mn Sb Mn Sb Mn Sb Sb Mn V Mn, ×3, 11.60, +21.8
Sb Mn Sb Sb Mn Sb Mn Sb Mn Sb Sb Mn V Mn V Mn Sb Sb Mn V Mn, ×3, 11.61, +15.3
Sb Mn Sb Sb Mn V Mn Mn Mn Sb Sb Sb Sb Mn Sb Mn Sb V Mn V Mn, ×3, 11.61, +24.6
Mn Mn Sb Sb Mn Sb Mn Sb Mn Sb Sb V V Mn Sb Mn Sb Sb Mn V Mn, ×3, 11.55, +19.0
Sb Mn Sb Sb Sb V Mn Sb Mn Sb Sb Mn V Mn Sb Mn Mn Sb Mn V Mn, ×3, 11.63, +16.4
Sb Mn Sb Sb Mn Mn Mn Sb Mn Sb Sb Mn Sb Mn V Mn Sb Sb V V Mn, ×3, 11.65, +20.0
Sb Mn Sb Sb V Mn Mn Sb Mn Sb Sb Mn V Mn Sb Mn Sb Sb Mn V Mn, ×3, 11.60, +10.5
Sb Mn Sb Sb V Sb Mn Sb Mn Sb Sb Mn V Mn Mn Mn Sb Sb V Mn Mn, ×3, 11.61, +23.0
V Mn Sb Sb Sb Mn Mn Sb Mn Sb Sb Mn V Mn Mn Mn Sb Sb Sb V Mn, ×3, 11.67, +20.9
V Mn Sb Sb Mn Sb Mn Mn Mn Sb Sb Mn V Mn Sb Mn Sb Sb V Sb Mn, ×3, 11.63, +24.3
Sb Mn Sb Sb Sb V Mn Mn Mn Sb Sb Mn V Mn Sb Mn Sb Sb Mn V Mn, ×3, 11.65, +16.7
Sb Mn Sb Sb Sb Mn Mn V Mn Sb Sb Mn V Mn Mn Mn Sb Sb Sb V Mn, ×3, 11.62, +22.1
Sb Mn Sb Sb Mn V Mn Mn Mn Sb Sb Sb Sb Mn V Mn Sb Sb Mn V Mn, ×3, 11.69, +15.4
Sb Mn Sb Sb Mn Sb Mn V Mn Sb Sb Mn V Mn Sb Mn V Sb Mn Sb Mn, ×3, 11.59, +23.9
Sb Mn Sb Sb Mn Sb Mn Mn Mn Sb Sb V V Mn Mn Mn Sb Sb Sb V Mn, ×3, 11.84, +17.8
Sb Mn Sb Sb Mn Mn Mn Sb Mn Sb Sb Mn V Mn V Mn Sb Sb Sb V Mn, ×3, 11.64, +23.2
V Mn Sb Sb Mn V Mn Sb Mn Sb Sb V Sb Mn Sb Mn Sb Sb Mn Mn Mn, ×3, 11.67, +21.8
Mn Mn Sb Sb V V Mn Sb Mn Sb Sb V Sb Mn Mn Mn Sb Sb Mn Sb Mn, ×3, 11.63, +21.7
V Mn Sb Sb V Mn Mn Sb Mn Sb Sb Sb Mn Mn Sb Mn Sb Sb Mn V Mn, ×3, 11.60, +16.6
Sb Mn Sb Sb V Mn Mn Sb Mn Sb Sb Mn V Mn Sb Mn Sb Sb V Mn Mn, ×3, 11.60, +14.1
Sb Mn Sb Sb Mn V Mn Sb Mn Sb Sb Mn V Mn Mn Mn Sb Sb Sb V Mn, ×3, 11.70, +13.7
Sb Mn Sb Sb Sb Mn Mn Sb Mn Sb Sb V Mn Mn Mn Mn Sb Sb V V Mn, ×3, 11.64, +15.4
Sb Mn Sb Sb Mn Sb Mn Sb Mn Sb Sb Mn V Mn Sb Mn Sb V V Mn Mn, ×3, 11.63, +24.2
Mn Mn Sb V V V Mn Sb Mn Sb Sb Sb Mn Mn Sb Mn Sb Sb Mn Sb Mn, ×3, 11.62, +19.5
Sb Mn Sb Sb V Mn Mn Sb Mn Sb Sb Mn Sb Mn Mn Mn Sb Sb V V Mn, ×3, 11.64, +12.9

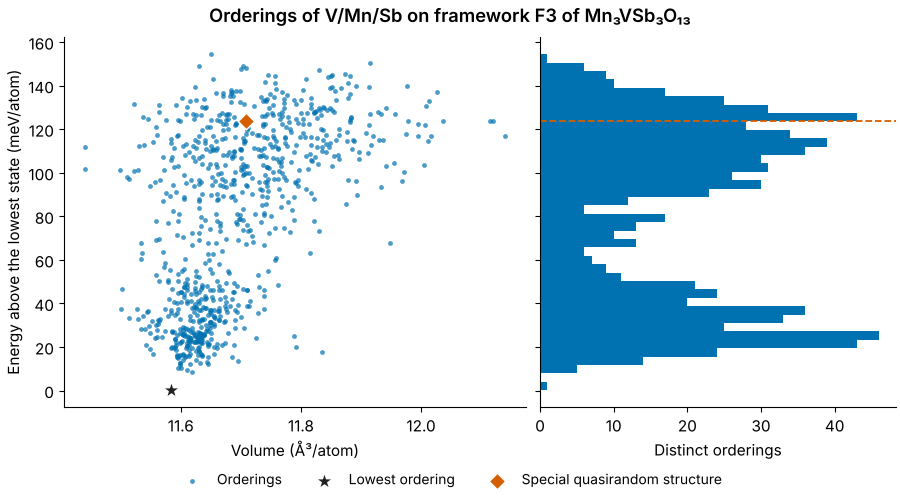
A sample of 815 orderings of V/Mn/Sb in the 60-atom cell of framework F3, weighted towards low energies, lies from +0.2 to +154.4 meV/atom once relaxed. The special quasirandom structure lies at +123.8.
